# Raman spectra of a single crystal: K16CaPb11Br32O4, polymorph F1

The nominal charges in K16CaPb11Br32O4 are K +1, Ca +2, Pb +2, Br -1 and O -2.

## Ordering F1-1 (P1)

It stands for 77% of the polymorph at 300 K. Its modes are its own, so what follows isn't averaged with other orderings.

The modes are from r²SCAN+rVV10, and the response to a field from r²SCAN, in our DFT code.

A single crystal shows a mode's Raman tensor entry by entry. With the laser polarised along i and the analyser along j, a line's area goes as the square of the entry ij, summed over a degenerate mode's partners, times (ν₀ − ν)⁴ (n + 1)/ν, as in a powder. The tensors are those calculated for the Raman spectrum, in the Cartesian axes of the relaxed cell, and are printed in its log.

The largest area is that of the mode at 23 cm⁻¹ (A) in the geometry zz, where the squared entry is 0.1943 Å⁴/amu. With that as 100, at 532 nm and 300 K, the areas are:

| cm⁻¹ | Symmetry | xx | yy | zz | yz | xz | xy |
| --- | --- | --- | --- | --- | --- | --- | --- |
| 13.5 | A | 3.3 | 14.1 | 23.0 | 1.0 | 3.7 | 9.5 |
| 19.2 | A | 1.4 | 1.0 | 10.8 | 0.4 | 1.9 | 0.4 |
| 19.7 | A | 0.0 | 0.7 | 7.5 | 9.5 | 21.5 | 26.4 |
| 21.9 | A | 8.7 | 0.8 | 30.0 | 6.1 | 3.6 | 29.0 |
| 23.0 | A | 4.2 | 0.0 | 100.0 | 0.5 | 11.1 | 10.7 |
| 25.1 | A | 0.0 | 5.5 | 2.9 | 1.1 | 0.4 | 5.4 |
| 25.5 | A | 0.8 | 2.1 | 7.1 | 4.7 | 0.5 | 0.9 |
| 27.7 | A | 0.8 | 1.7 | 29.8 | 26.3 | 3.7 | 1.9 |
| 29.0 | A | 0.3 | 7.4 | 9.8 | 0.1 | 0.4 | 0.2 |
| 30.1 | A | 1.1 | 1.4 | 7.1 | 9.4 | 0.9 | 0.3 |
| 31.5 | A | 0.5 | 1.1 | 0.0 | 1.2 | 0.0 | 0.0 |
| 32.1 | A | 2.8 | 1.3 | 12.9 | 0.1 | 28.8 | 10.8 |
| 32.3 | A | 0.0 | 0.0 | 1.1 | 8.6 | 4.8 | 4.5 |
| 33.9 | A | 2.5 | 1.7 | 1.3 | 5.5 | 3.4 | 0.0 |
| 34.9 | A | 1.3 | 16.8 | 2.5 | 16.8 | 6.8 | 8.1 |
| 36.5 | A | 5.2 | 0.3 | 10.1 | 0.3 | 0.2 | 0.1 |
| 37.0 | A | 9.8 | 0.5 | 2.1 | 7.3 | 3.0 | 2.0 |
| 37.5 | A | 0.0 | 0.0 | 1.4 | 3.8 | 0.0 | 0.1 |
| 39.1 | A | 0.1 | 0.0 | 20.2 | 2.1 | 0.6 | 8.0 |
| 39.6 | A | 2.3 | 2.1 | 21.3 | 1.7 | 0.4 | 0.1 |
| 39.9 | A | 1.8 | 0.4 | 6.4 | 5.2 | 0.5 | 1.6 |
| 40.4 | A | 10.3 | 2.8 | 0.5 | 0.0 | 1.3 | 0.4 |
| 41.0 | A | 0.1 | 0.6 | 0.9 | 0.2 | 0.0 | 0.0 |
| 41.5 | A | 4.1 | 0.1 | 11.7 | 0.2 | 0.0 | 4.3 |
| 42.0 | A | 0.1 | 1.0 | 1.1 | 32.5 | 0.3 | 4.1 |
| 42.8 | A | 0.6 | 1.4 | 0.2 | 1.1 | 0.0 | 0.6 |
| 43.7 | A | 8.7 | 2.0 | 0.3 | 4.2 | 0.6 | 1.4 |
| 44.2 | A | 1.2 | 1.9 | 0.2 | 0.6 | 0.2 | 0.5 |
| 44.4 | A | 0.1 | 0.0 | 3.9 | 2.9 | 0.2 | 1.1 |
| 45.1 | A | 1.8 | 0.6 | 6.5 | 0.0 | 0.4 | 0.7 |
| 45.7 | A | 0.2 | 0.4 | 0.9 | 1.9 | 0.8 | 14.3 |
| 45.9 | A | 0.1 | 0.1 | 2.2 | 0.3 | 0.0 | 0.0 |
| 46.6 | A | 0.9 | 2.8 | 0.1 | 3.1 | 0.0 | 1.5 |
| 47.8 | A | 2.4 | 0.7 | 0.3 | 5.7 | 4.9 | 6.9 |
| 47.8 | A | 4.3 | 0.0 | 0.0 | 0.2 | 0.0 | 0.0 |
| 49.1 | A | 0.9 | 6.6 | 3.2 | 0.2 | 2.2 | 3.0 |
| 49.5 | A | 1.3 | 0.9 | 45.7 | 35.5 | 16.5 | 4.6 |
| 49.9 | A | 0.0 | 0.5 | 8.4 | 0.3 | 1.2 | 4.4 |
| 50.9 | A | 1.3 | 1.7 | 1.6 | 0.1 | 0.0 | 0.1 |
| 51.5 | A | 1.5 | 4.2 | 3.6 | 0.2 | 0.6 | 1.6 |
| 52.3 | A | 0.6 | 0.2 | 4.6 | 4.5 | 0.8 | 2.3 |
| 53.7 | A | 5.8 | 4.8 | 12.6 | 0.0 | 0.0 | 0.2 |
| 54.1 | A | 0.5 | 3.2 | 5.5 | 1.1 | 0.0 | 1.4 |
| 54.8 | A | 0.1 | 4.4 | 8.1 | 0.0 | 0.1 | 1.3 |
| 55.3 | A | 0.0 | 10.7 | 2.3 | 25.7 | 1.5 | 0.0 |
| 55.8 | A | 0.0 | 0.0 | 2.5 | 2.9 | 0.2 | 0.0 |
| 56.7 | A | 5.0 | 1.3 | 0.4 | 1.0 | 4.9 | 1.2 |
| 57.1 | A | 0.2 | 1.6 | 3.3 | 0.0 | 0.1 | 0.3 |
| 57.7 | A | 1.5 | 0.1 | 2.2 | 4.5 | 2.5 | 0.3 |
| 58.7 | A | 12.5 | 3.6 | 0.0 | 4.5 | 0.0 | 0.1 |
| 59.4 | A | 0.5 | 0.3 | 10.5 | 6.4 | 4.5 | 2.4 |
| 59.8 | A | 0.1 | 3.2 | 0.0 | 0.0 | 0.6 | 1.3 |
| 61.4 | A | 4.2 | 1.8 | 0.0 | 16.2 | 0.0 | 3.6 |
| 61.6 | A | 1.8 | 0.0 | 3.7 | 0.6 | 0.0 | 0.1 |
| 62.2 | A | 0.9 | 5.8 | 0.5 | 0.0 | 0.0 | 0.1 |
| 62.4 | A | 3.0 | 0.8 | 0.8 | 7.0 | 0.4 | 0.2 |
| 63.2 | A | 3.7 | 2.2 | 4.3 | 0.3 | 0.0 | 1.6 |
| 63.6 | A | 0.3 | 5.4 | 9.8 | 2.3 | 1.2 | 0.0 |
| 64.0 | A | 1.4 | 4.3 | 31.7 | 4.0 | 1.6 | 6.3 |
| 64.8 | A | 5.3 | 5.5 | 0.8 | 2.1 | 0.7 | 2.2 |
| 65.5 | A | 0.2 | 0.7 | 2.3 | 14.9 | 2.9 | 0.3 |
| 66.1 | A | 0.8 | 5.7 | 0.0 | 1.8 | 0.0 | 0.5 |
| 66.3 | A | 0.1 | 11.3 | 18.7 | 0.7 | 0.4 | 11.7 |
| 68.2 | A | 0.2 | 0.0 | 0.8 | 1.6 | 0.9 | 0.3 |
| 68.7 | A | 5.5 | 6.4 | 3.1 | 2.0 | 0.1 | 2.8 |
| 69.1 | A | 0.2 | 3.3 | 0.2 | 0.0 | 0.0 | 0.7 |
| 69.9 | A | 0.3 | 0.0 | 0.3 | 3.5 | 0.7 | 1.3 |
| 70.1 | A | 0.2 | 0.4 | 3.7 | 3.6 | 7.4 | 0.0 |
| 70.6 | A | 0.5 | 0.9 | 1.5 | 3.8 | 0.8 | 0.7 |
| 71.5 | A | 0.1 | 3.9 | 0.4 | 10.2 | 1.4 | 0.0 |
| 71.9 | A | 2.7 | 0.1 | 7.5 | 0.1 | 0.0 | 4.6 |
| 72.3 | A | 0.5 | 0.1 | 5.6 | 3.2 | 0.2 | 2.0 |
| 72.5 | A | 2.2 | 0.6 | 2.8 | 0.0 | 0.2 | 0.8 |
| 72.9 | A | 0.4 | 1.0 | 10.1 | 1.2 | 1.2 | 1.9 |
| 73.2 | A | 0.2 | 0.9 | 0.0 | 0.1 | 5.5 | 0.2 |
| 74.7 | A | 8.2 | 7.2 | 3.5 | 3.2 | 0.0 | 2.1 |
| 75.5 | A | 1.9 | 0.0 | 4.3 | 8.1 | 1.2 | 3.2 |
| 75.6 | A | 1.7 | 2.2 | 1.6 | 5.4 | 2.7 | 5.8 |
| 76.7 | A | 0.0 | 0.2 | 2.7 | 3.5 | 0.0 | 3.2 |
| 77.1 | A | 2.7 | 2.6 | 1.9 | 2.3 | 1.0 | 1.5 |
| 77.5 | A | 0.0 | 0.0 | 8.9 | 0.1 | 2.1 | 0.4 |
| 78.4 | A | 6.3 | 0.0 | 0.7 | 1.2 | 0.5 | 0.1 |
| 78.6 | A | 0.0 | 4.0 | 0.2 | 0.1 | 0.0 | 2.6 |
| 79.6 | A | 0.9 | 1.3 | 3.6 | 0.3 | 0.5 | 0.1 |
| 79.9 | A | 0.0 | 2.2 | 6.6 | 0.5 | 0.5 | 0.9 |
| 80.9 | A | 0.1 | 8.7 | 0.9 | 1.0 | 0.8 | 0.9 |
| 81.1 | A | 0.2 | 16.9 | 30.2 | 1.3 | 1.3 | 1.9 |
| 81.6 | A | 0.4 | 4.7 | 0.2 | 0.0 | 0.1 | 0.2 |
| 82.3 | A | 0.8 | 0.0 | 2.7 | 0.1 | 0.2 | 0.2 |
| 83.1 | A | 0.1 | 2.6 | 13.6 | 0.3 | 0.2 | 2.7 |
| 83.7 | A | 0.1 | 0.3 | 3.1 | 0.1 | 0.1 | 0.0 |
| 84.1 | A | 1.9 | 1.1 | 0.6 | 0.1 | 1.6 | 4.7 |
| 84.7 | A | 0.3 | 1.4 | 2.0 | 3.0 | 4.5 | 0.5 |
| 84.8 | A | 0.0 | 0.6 | 0.9 | 0.0 | 0.3 | 0.2 |
| 85.7 | A | 0.8 | 0.3 | 3.6 | 2.3 | 1.0 | 0.5 |
| 87.1 | A | 0.6 | 5.8 | 0.0 | 0.0 | 0.1 | 0.5 |
| 88.1 | A | 1.7 | 1.1 | 2.8 | 1.9 | 0.6 | 1.3 |
| 88.4 | A | 3.2 | 1.4 | 2.3 | 1.2 | 7.1 | 0.0 |
| 89.6 | A | 0.0 | 0.5 | 2.6 | 0.5 | 0.1 | 1.7 |
| 90.3 | A | 1.8 | 17.6 | 15.1 | 0.7 | 0.0 | 0.1 |
| 90.6 | A | 0.1 | 0.0 | 0.9 | 3.4 | 0.1 | 2.0 |
| 91.6 | A | 2.0 | 0.1 | 1.1 | 0.9 | 0.1 | 3.0 |
| 92.4 | A | 0.4 | 0.7 | 3.0 | 3.0 | 0.1 | 0.1 |
| 93.2 | A | 0.1 | 5.3 | 1.9 | 0.5 | 0.1 | 0.7 |
| 93.5 | A | 0.0 | 8.0 | 0.8 | 1.9 | 0.0 | 0.1 |
| 93.9 | A | 0.1 | 0.1 | 0.0 | 6.1 | 0.1 | 0.5 |
| 95.0 | A | 0.1 | 0.0 | 0.4 | 0.0 | 3.3 | 0.5 |
| 95.9 | A | 4.5 | 0.3 | 10.9 | 0.4 | 0.7 | 0.4 |
| 97.4 | A | 0.8 | 0.9 | 0.4 | 0.3 | 1.9 | 0.6 |
| 97.7 | A | 0.9 | 0.0 | 1.8 | 0.2 | 0.2 | 0.2 |
| 99.6 | A | 0.2 | 1.4 | 2.2 | 1.0 | 0.0 | 0.0 |
| 100.8 | A | 0.1 | 0.4 | 0.0 | 0.0 | 0.3 | 2.0 |
| 101.0 | A | 0.2 | 0.4 | 14.4 | 2.3 | 1.7 | 3.1 |
| 101.4 | A | 4.0 | 2.4 | 0.3 | 0.0 | 2.8 | 2.7 |
| 102.1 | A | 2.1 | 2.8 | 5.1 | 0.9 | 0.2 | 4.3 |
| 102.8 | A | 4.4 | 0.6 | 0.2 | 0.9 | 0.6 | 0.0 |
| 103.6 | A | 5.1 | 0.8 | 1.0 | 0.6 | 0.1 | 0.7 |
| 104.3 | A | 2.3 | 0.3 | 0.8 | 0.5 | 2.8 | 0.2 |
| 104.9 | A | 1.6 | 0.4 | 0.3 | 0.1 | 0.1 | 0.7 |
| 106.0 | A | 0.1 | 0.0 | 0.6 | 1.4 | 0.1 | 0.7 |
| 106.7 | A | 2.1 | 2.4 | 0.2 | 0.5 | 0.2 | 0.0 |
| 107.9 | A | 3.3 | 0.6 | 11.3 | 0.5 | 1.3 | 0.7 |
| 108.5 | A | 0.5 | 1.1 | 0.1 | 0.2 | 0.0 | 0.0 |
| 109.1 | A | 0.1 | 0.7 | 2.5 | 0.1 | 0.6 | 0.6 |
| 109.6 | A | 0.6 | 0.2 | 0.9 | 0.6 | 0.8 | 0.2 |
| 109.8 | A | 14.9 | 2.9 | 27.8 | 0.1 | 0.9 | 0.1 |
| 110.9 | A | 1.6 | 0.0 | 6.1 | 0.0 | 1.7 | 0.1 |
| 111.9 | A | 0.4 | 0.1 | 2.9 | 1.7 | 0.7 | 1.1 |
| 112.8 | A | 4.3 | 1.3 | 0.9 | 1.4 | 1.0 | 0.1 |
| 113.2 | A | 0.9 | 1.0 | 0.2 | 0.4 | 0.9 | 0.0 |
| 113.4 | A | 2.1 | 7.3 | 5.8 | 2.6 | 0.1 | 1.4 |
| 115.0 | A | 2.2 | 0.0 | 0.0 | 1.5 | 0.2 | 1.0 |
| 115.5 | A | 1.1 | 0.8 | 0.1 | 0.0 | 0.6 | 0.3 |
| 115.8 | A | 1.4 | 1.1 | 0.0 | 2.7 | 0.4 | 0.2 |
| 116.7 | A | 3.5 | 1.4 | 7.8 | 4.8 | 0.9 | 0.0 |
| 117.4 | A | 3.8 | 3.8 | 17.2 | 1.2 | 0.6 | 1.0 |
| 117.9 | A | 2.7 | 0.1 | 2.0 | 0.1 | 0.4 | 1.4 |
| 119.6 | A | 2.4 | 0.0 | 0.7 | 0.5 | 0.7 | 0.1 |
| 120.2 | A | 7.2 | 8.6 | 24.2 | 0.1 | 0.4 | 0.1 |
| 120.5 | A | 6.1 | 4.0 | 4.0 | 0.2 | 0.4 | 0.0 |
| 121.8 | A | 0.7 | 0.9 | 8.0 | 0.0 | 5.2 | 1.2 |
| 122.2 | A | 3.8 | 0.0 | 0.1 | 0.0 | 0.2 | 0.0 |
| 123.7 | A | 0.5 | 1.7 | 1.0 | 0.0 | 0.0 | 0.3 |
| 124.1 | A | 0.8 | 0.1 | 0.0 | 0.0 | 2.0 | 0.3 |
| 124.4 | A | 5.2 | 9.0 | 12.6 | 0.9 | 0.0 | 0.0 |
| 125.0 | A | 0.0 | 0.1 | 0.1 | 0.0 | 0.1 | 1.0 |
| 125.8 | A | 1.3 | 0.8 | 4.1 | 0.8 | 0.6 | 0.9 |
| 126.2 | A | 3.9 | 2.0 | 0.5 | 0.8 | 0.4 | 0.5 |
| 127.6 | A | 3.8 | 0.2 | 0.2 | 0.9 | 0.0 | 0.1 |
| 127.9 | A | 2.1 | 0.1 | 2.5 | 0.9 | 0.0 | 0.2 |
| 129.0 | A | 4.7 | 21.7 | 5.5 | 1.1 | 3.7 | 0.9 |
| 130.3 | A | 1.8 | 4.2 | 8.0 | 0.4 | 0.3 | 0.1 |
| 130.8 | A | 8.7 | 9.9 | 9.1 | 0.5 | 0.1 | 0.0 |
| 130.9 | A | 0.7 | 1.4 | 6.6 | 0.4 | 0.3 | 0.7 |
| 133.1 | A | 4.7 | 2.6 | 5.1 | 0.1 | 0.9 | 0.3 |
| 133.7 | A | 0.9 | 0.7 | 2.2 | 0.6 | 0.1 | 0.0 |
| 134.2 | A | 0.4 | 0.9 | 5.0 | 0.0 | 0.1 | 0.1 |
| 137.4 | A | 0.0 | 0.8 | 0.0 | 0.9 | 0.0 | 0.2 |
| 138.2 | A | 2.1 | 1.0 | 0.0 | 0.9 | 1.1 | 0.0 |
| 139.1 | A | 0.3 | 0.2 | 0.4 | 1.0 | 0.2 | 0.3 |
| 140.2 | A | 0.4 | 0.1 | 0.0 | 1.1 | 2.9 | 2.5 |
| 141.4 | A | 1.3 | 0.4 | 4.3 | 0.7 | 6.5 | 1.4 |
| 141.4 | A | 1.5 | 2.7 | 4.1 | 0.5 | 0.0 | 0.1 |
| 144.7 | A | 0.2 | 1.9 | 0.2 | 0.5 | 2.4 | 2.8 |
| 146.9 | A | 18.3 | 21.1 | 34.4 | 1.3 | 5.2 | 1.1 |
| 147.9 | A | 0.7 | 0.0 | 0.2 | 0.0 | 1.5 | 0.9 |
| 151.4 | A | 12.4 | 10.7 | 33.0 | 2.2 | 3.8 | 2.7 |
| 153.7 | A | 0.5 | 1.4 | 0.1 | 0.1 | 0.4 | 0.7 |
| 154.0 | A | 7.4 | 6.3 | 16.1 | 3.8 | 6.6 | 4.8 |
| 156.6 | A | 0.0 | 0.1 | 1.3 | 1.2 | 0.1 | 0.0 |
| 158.9 | A | 4.7 | 5.3 | 2.1 | 0.1 | 0.0 | 1.2 |
| 160.8 | A | 6.3 | 3.5 | 7.9 | 2.2 | 1.3 | 0.2 |
| 163.5 | A | 10.5 | 6.3 | 10.6 | 0.4 | 0.4 | 3.3 |
| 167.9 | A | 6.6 | 8.8 | 7.8 | 2.1 | 1.6 | 1.3 |
| 181.8 | A | 6.0 | 2.9 | 8.5 | 0.1 | 1.7 | 0.1 |
| 185.6 | A | 2.5 | 6.0 | 5.5 | 0.0 | 0.3 | 0.5 |
| 195.8 | A | 1.6 | 0.8 | 6.6 | 0.0 | 2.2 | 1.3 |
| 200.7 | A | 0.9 | 0.2 | 0.3 | 0.0 | 0.0 | 0.0 |
| 222.2 | A | 0.3 | 0.7 | 2.7 | 0.4 | 0.0 | 0.7 |
| 270.1 | A | 7.7 | 12.9 | 6.8 | 0.0 | 0.2 | 0.2 |
| 311.3 | A | 0.0 | 0.9 | 1.1 | 0.0 | 0.2 | 0.2 |
| 345.6 | A | 0.4 | 4.3 | 1.7 | 0.4 | 0.7 | 0.3 |
| 380.8 | A | 0.2 | 2.4 | 0.0 | 0.1 | 2.6 | 0.0 |
| 408.2 | A | 1.9 | 3.1 | 0.1 | 0.2 | 0.0 | 0.1 |
| 459.8 | A | 0.7 | 0.3 | 0.5 | 0.2 | 0.1 | 0.3 |
| 466.5 | A | 2.0 | 1.0 | 0.2 | 0.4 | 0.0 | 1.1 |
| 473.4 | A | 0.0 | 0.0 | 3.6 | 0.1 | 0.0 | 0.5 |
| 534.8 | A | 1.1 | 0.0 | 1.4 | 0.2 | 1.2 | 0.9 |
| 546.7 | A | 1.3 | 0.0 | 0.2 | 0.0 | 0.6 | 0.3 |

The polar modes' values are for transverse waves, and a geometry that makes a longitudinal or an oblique wave would shift them.

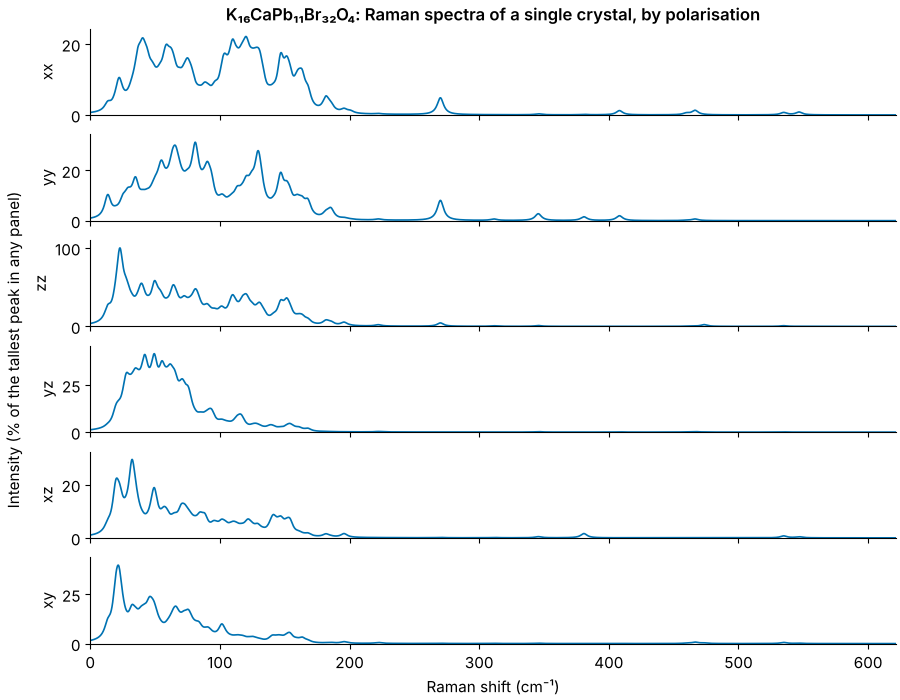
The Raman spectra of a single crystal of ordering F1-1 (P1) at 532 nm and 300 K, with resonance left out. Each panel's two letters are the Cartesian axes along which the incoming and the scattered light are polarised, and each has its own scale. Lines are drawn 6 cm⁻¹ wide.

## Ordering F1-40 (P1)

It stands for 23% of the polymorph at 300 K. Its modes are its own, so what follows isn't averaged with other orderings.

The modes are from r²SCAN+rVV10, and the response to a field from r²SCAN, in our DFT code.

A single crystal shows a mode's Raman tensor entry by entry. With the laser polarised along i and the analyser along j, a line's area goes as the square of the entry ij, summed over a degenerate mode's partners, times (ν₀ − ν)⁴ (n + 1)/ν, as in a powder. The tensors are those calculated for the Raman spectrum, in the Cartesian axes of the relaxed cell, and are printed in its log.

The largest area is that of the mode at 34 cm⁻¹ (A) in the geometry yz, where the squared entry is 0.4288 Å⁴/amu. With that as 100, at 532 nm and 300 K, the areas are:

| cm⁻¹ | Symmetry | xx | yy | zz | yz | xz | xy |
| --- | --- | --- | --- | --- | --- | --- | --- |
| 17.8 | A | 0.7 | 1.3 | 8.5 | 3.6 | 11.0 | 0.9 |
| 20.4 | A | 1.2 | 11.6 | 47.2 | 0.1 | 14.5 | 12.8 |
| 24.1 | A | 0.1 | 0.0 | 2.0 | 0.2 | 0.0 | 0.1 |
| 25.1 | A | 0.8 | 1.6 | 11.2 | 1.5 | 0.1 | 5.1 |
| 25.3 | A | 0.0 | 3.2 | 2.6 | 7.3 | 2.1 | 1.7 |
| 26.5 | A | 4.8 | 0.2 | 7.6 | 9.4 | 0.3 | 1.2 |
| 27.6 | A | 7.8 | 0.4 | 0.1 | 9.6 | 2.6 | 5.1 |
| 29.3 | A | 0.0 | 1.2 | 0.1 | 2.7 | 0.8 | 1.6 |
| 31.1 | A | 0.6 | 0.1 | 8.1 | 0.0 | 5.5 | 6.8 |
| 32.1 | A | 0.0 | 0.0 | 16.4 | 3.9 | 2.5 | 2.3 |
| 32.6 | A | 0.4 | 1.9 | 27.7 | 17.2 | 5.5 | 4.6 |
| 34.0 | A | 16.7 | 1.1 | 3.1 | 100.0 | 0.5 | 2.5 |
| 34.7 | A | 6.1 | 0.2 | 0.6 | 20.1 | 0.0 | 0.9 |
| 35.4 | A | 0.4 | 4.3 | 0.7 | 8.0 | 15.2 | 0.0 |
| 36.0 | A | 0.6 | 6.9 | 1.8 | 2.5 | 35.1 | 6.7 |
| 36.5 | A | 0.9 | 0.7 | 5.4 | 0.8 | 0.4 | 5.4 |
| 38.1 | A | 9.9 | 3.4 | 0.3 | 5.7 | 0.1 | 5.0 |
| 38.6 | A | 3.0 | 0.8 | 0.7 | 6.1 | 2.8 | 0.7 |
| 38.8 | A | 0.0 | 0.7 | 4.9 | 0.0 | 0.3 | 5.1 |
| 39.5 | A | 0.0 | 1.1 | 3.4 | 0.2 | 0.3 | 0.5 |
| 40.0 | A | 1.9 | 3.7 | 21.5 | 4.3 | 3.1 | 0.0 |
| 41.0 | A | 3.2 | 2.1 | 1.8 | 6.0 | 0.4 | 2.8 |
| 41.8 | A | 0.4 | 2.4 | 3.6 | 0.2 | 0.5 | 9.6 |
| 42.5 | A | 2.9 | 1.3 | 6.6 | 0.1 | 6.2 | 3.3 |
| 42.7 | A | 0.7 | 1.6 | 2.6 | 0.1 | 3.7 | 2.4 |
| 44.4 | A | 0.2 | 0.4 | 7.5 | 0.0 | 2.7 | 0.6 |
| 44.6 | A | 4.3 | 8.2 | 1.0 | 0.0 | 2.9 | 0.6 |
| 45.0 | A | 2.6 | 0.4 | 0.8 | 4.6 | 4.4 | 5.7 |
| 45.7 | A | 0.6 | 2.6 | 6.7 | 13.1 | 0.7 | 1.8 |
| 46.3 | A | 5.2 | 1.0 | 24.3 | 4.3 | 1.0 | 17.7 |
| 47.1 | A | 0.4 | 6.7 | 3.9 | 7.5 | 1.5 | 3.1 |
| 47.4 | A | 0.3 | 1.0 | 0.8 | 3.9 | 0.3 | 0.3 |
| 48.0 | A | 0.3 | 1.0 | 2.7 | 2.6 | 0.0 | 0.1 |
| 49.0 | A | 0.7 | 10.8 | 8.4 | 6.7 | 0.4 | 4.5 |
| 50.3 | A | 0.6 | 1.0 | 2.8 | 1.3 | 0.4 | 0.3 |
| 50.6 | A | 1.1 | 0.0 | 3.0 | 0.2 | 0.1 | 0.0 |
| 51.1 | A | 2.8 | 0.9 | 1.6 | 33.2 | 6.5 | 7.1 |
| 51.6 | A | 1.2 | 0.3 | 6.4 | 3.6 | 1.2 | 0.9 |
| 52.4 | A | 3.8 | 6.0 | 3.4 | 0.7 | 0.8 | 1.5 |
| 53.4 | A | 1.1 | 6.0 | 2.0 | 2.6 | 0.4 | 0.5 |
| 53.6 | A | 1.5 | 0.0 | 5.3 | 2.5 | 4.8 | 0.3 |
| 54.5 | A | 0.0 | 0.0 | 4.4 | 0.6 | 1.5 | 0.2 |
| 54.8 | A | 1.7 | 9.1 | 8.4 | 0.3 | 2.5 | 0.7 |
| 56.1 | A | 1.6 | 0.3 | 9.3 | 0.3 | 0.0 | 6.1 |
| 56.6 | A | 0.4 | 0.4 | 3.4 | 0.2 | 1.0 | 0.1 |
| 56.9 | A | 1.1 | 0.4 | 4.6 | 0.0 | 0.1 | 0.8 |
| 57.4 | A | 1.3 | 5.1 | 45.3 | 0.6 | 0.1 | 0.2 |
| 58.3 | A | 0.1 | 1.5 | 1.0 | 0.1 | 0.2 | 2.4 |
| 59.1 | A | 0.5 | 6.9 | 0.1 | 11.1 | 2.0 | 2.2 |
| 59.5 | A | 2.2 | 0.1 | 6.1 | 12.3 | 3.6 | 3.4 |
| 59.7 | A | 0.7 | 0.0 | 1.2 | 10.8 | 1.4 | 0.6 |
| 60.9 | A | 0.1 | 3.7 | 0.6 | 1.2 | 1.5 | 2.1 |
| 61.4 | A | 2.5 | 0.1 | 0.0 | 0.4 | 2.8 | 3.8 |
| 61.9 | A | 2.1 | 1.8 | 3.0 | 0.1 | 0.0 | 2.2 |
| 62.1 | A | 2.0 | 6.9 | 3.5 | 3.2 | 0.2 | 5.5 |
| 62.6 | A | 6.4 | 1.2 | 0.3 | 0.1 | 0.2 | 0.2 |
| 63.3 | A | 0.6 | 1.3 | 0.1 | 0.9 | 0.2 | 0.0 |
| 63.6 | A | 7.4 | 0.2 | 3.1 | 2.1 | 3.7 | 0.1 |
| 65.0 | A | 1.7 | 0.1 | 6.7 | 0.9 | 1.7 | 0.2 |
| 65.3 | A | 8.5 | 0.5 | 1.5 | 0.4 | 0.0 | 0.0 |
| 65.7 | A | 0.5 | 0.0 | 1.2 | 0.2 | 0.1 | 0.0 |
| 66.3 | A | 7.8 | 3.4 | 11.3 | 0.0 | 0.0 | 0.5 |
| 67.0 | A | 6.6 | 0.8 | 1.2 | 0.4 | 0.0 | 0.0 |
| 67.7 | A | 1.1 | 2.8 | 0.5 | 1.1 | 3.5 | 0.4 |
| 68.3 | A | 1.2 | 22.4 | 2.2 | 3.5 | 0.0 | 2.2 |
| 68.7 | A | 10.2 | 9.9 | 3.0 | 0.0 | 1.0 | 0.5 |
| 69.3 | A | 0.4 | 1.9 | 3.5 | 0.1 | 0.0 | 0.3 |
| 70.0 | A | 0.1 | 6.8 | 3.5 | 0.4 | 0.5 | 2.3 |
| 70.6 | A | 1.4 | 5.4 | 0.4 | 2.2 | 3.2 | 0.2 |
| 71.0 | A | 0.0 | 0.3 | 4.3 | 0.1 | 3.2 | 0.2 |
| 71.7 | A | 4.5 | 1.7 | 1.1 | 3.8 | 1.2 | 0.6 |
| 72.3 | A | 1.2 | 0.4 | 1.1 | 16.9 | 0.4 | 1.0 |
| 72.8 | A | 0.2 | 2.2 | 1.1 | 0.3 | 1.6 | 0.5 |
| 73.0 | A | 0.5 | 27.7 | 0.9 | 3.4 | 3.4 | 7.2 |
| 74.0 | A | 3.9 | 0.0 | 0.5 | 2.0 | 0.8 | 0.1 |
| 74.7 | A | 0.2 | 0.0 | 0.8 | 2.7 | 0.8 | 0.5 |
| 75.8 | A | 0.3 | 0.4 | 0.0 | 6.9 | 0.6 | 0.1 |
| 76.3 | A | 1.6 | 13.7 | 20.0 | 0.5 | 2.9 | 0.3 |
| 76.4 | A | 0.3 | 0.1 | 0.1 | 0.1 | 0.2 | 0.1 |
| 77.4 | A | 0.2 | 3.4 | 1.1 | 0.8 | 0.8 | 0.0 |
| 78.8 | A | 7.5 | 8.9 | 0.4 | 7.5 | 1.9 | 0.8 |
| 79.4 | A | 0.3 | 0.0 | 0.1 | 0.1 | 0.1 | 0.2 |
| 80.1 | A | 0.1 | 0.3 | 0.5 | 0.2 | 0.1 | 0.0 |
| 80.3 | A | 0.0 | 0.1 | 0.1 | 0.3 | 0.6 | 6.8 |
| 81.3 | A | 0.1 | 0.7 | 0.6 | 0.1 | 1.0 | 0.6 |
| 81.9 | A | 5.0 | 0.6 | 8.2 | 0.1 | 0.3 | 0.5 |
| 82.0 | A | 0.2 | 0.3 | 0.6 | 0.7 | 0.3 | 0.2 |
| 82.8 | A | 1.1 | 0.4 | 0.0 | 0.1 | 0.8 | 5.6 |
| 82.9 | A | 0.4 | 0.1 | 0.3 | 1.8 | 1.4 | 2.0 |
| 83.7 | A | 0.2 | 2.6 | 3.2 | 0.1 | 0.0 | 1.0 |
| 84.3 | A | 9.5 | 0.0 | 0.5 | 1.6 | 2.6 | 1.6 |
| 85.6 | A | 2.6 | 1.2 | 14.6 | 1.2 | 0.0 | 0.6 |
| 86.1 | A | 2.4 | 0.0 | 0.2 | 0.9 | 0.6 | 1.1 |
| 86.3 | A | 2.4 | 0.0 | 4.0 | 0.6 | 0.2 | 0.2 |
| 86.7 | A | 1.1 | 1.2 | 1.3 | 0.6 | 1.2 | 2.3 |
| 87.9 | A | 3.0 | 1.7 | 0.1 | 2.6 | 1.1 | 0.8 |
| 88.1 | A | 3.1 | 0.8 | 0.2 | 8.8 | 0.9 | 0.0 |
| 89.1 | A | 0.6 | 0.2 | 0.0 | 0.1 | 0.7 | 0.1 |
| 90.2 | A | 0.0 | 0.7 | 18.2 | 0.4 | 0.2 | 0.2 |
| 91.4 | A | 1.1 | 0.1 | 3.0 | 0.5 | 0.2 | 0.1 |
| 91.8 | A | 0.2 | 2.5 | 12.0 | 1.3 | 0.0 | 1.3 |
| 92.3 | A | 0.1 | 4.7 | 0.1 | 0.0 | 0.0 | 0.2 |
| 92.5 | A | 0.0 | 0.3 | 1.1 | 4.1 | 0.3 | 3.0 |
| 93.7 | A | 0.1 | 0.1 | 0.7 | 4.1 | 0.1 | 0.0 |
| 93.9 | A | 4.1 | 5.5 | 1.1 | 0.0 | 0.9 | 0.1 |
| 94.8 | A | 2.4 | 0.1 | 1.9 | 1.4 | 0.7 | 1.1 |
| 95.9 | A | 0.3 | 2.3 | 2.4 | 0.0 | 0.1 | 0.2 |
| 97.2 | A | 0.1 | 1.5 | 1.0 | 0.4 | 0.5 | 0.0 |
| 97.9 | A | 1.0 | 0.7 | 1.6 | 1.2 | 1.0 | 1.2 |
| 98.5 | A | 12.0 | 2.7 | 5.4 | 2.6 | 4.0 | 0.1 |
| 99.0 | A | 1.2 | 0.1 | 4.0 | 0.0 | 0.0 | 0.2 |
| 99.7 | A | 0.6 | 0.1 | 0.5 | 0.2 | 0.3 | 2.1 |
| 100.4 | A | 4.5 | 1.3 | 7.1 | 0.8 | 0.4 | 0.2 |
| 100.6 | A | 4.6 | 1.9 | 0.6 | 2.1 | 0.0 | 0.1 |
| 102.0 | A | 0.0 | 2.9 | 1.4 | 0.0 | 0.2 | 0.0 |
| 102.5 | A | 3.4 | 4.5 | 1.0 | 0.8 | 0.6 | 1.6 |
| 102.8 | A | 5.7 | 0.2 | 0.2 | 0.1 | 0.0 | 0.2 |
| 103.3 | A | 0.7 | 1.6 | 5.2 | 0.8 | 0.7 | 0.1 |
| 103.7 | A | 0.3 | 0.1 | 0.0 | 0.2 | 1.0 | 0.2 |
| 105.1 | A | 0.0 | 0.4 | 1.6 | 2.2 | 0.3 | 1.2 |
| 105.3 | A | 26.5 | 0.1 | 1.2 | 0.0 | 0.0 | 0.3 |
| 106.0 | A | 2.1 | 0.2 | 17.8 | 1.3 | 0.2 | 0.3 |
| 106.5 | A | 1.0 | 0.0 | 0.0 | 0.2 | 0.3 | 0.2 |
| 107.2 | A | 2.5 | 0.0 | 0.5 | 0.3 | 0.5 | 0.4 |
| 108.2 | A | 0.7 | 1.3 | 2.7 | 0.6 | 0.0 | 0.3 |
| 108.9 | A | 5.3 | 7.5 | 3.2 | 0.0 | 0.1 | 0.2 |
| 109.3 | A | 0.3 | 1.3 | 0.1 | 0.1 | 1.2 | 2.4 |
| 110.5 | A | 0.0 | 0.7 | 0.0 | 0.0 | 0.2 | 0.5 |
| 111.3 | A | 12.4 | 0.8 | 22.0 | 0.3 | 0.2 | 0.3 |
| 111.8 | A | 0.2 | 0.5 | 0.0 | 0.3 | 0.0 | 0.0 |
| 112.5 | A | 3.9 | 2.6 | 2.7 | 0.0 | 0.6 | 0.1 |
| 112.6 | A | 2.6 | 6.4 | 0.7 | 0.0 | 0.3 | 2.8 |
| 113.6 | A | 1.1 | 0.0 | 0.2 | 1.0 | 0.0 | 0.0 |
| 114.5 | A | 5.2 | 8.8 | 12.0 | 0.0 | 0.2 | 0.3 |
| 115.1 | A | 0.6 | 3.4 | 0.2 | 0.0 | 0.2 | 0.3 |
| 117.2 | A | 0.3 | 0.1 | 0.1 | 1.0 | 0.0 | 0.9 |
| 117.8 | A | 5.4 | 6.7 | 5.8 | 0.0 | 1.5 | 0.1 |
| 118.2 | A | 4.2 | 4.1 | 0.6 | 0.6 | 1.2 | 0.0 |
| 119.0 | A | 1.6 | 0.2 | 3.9 | 0.1 | 0.0 | 2.1 |
| 120.5 | A | 3.1 | 2.2 | 0.8 | 0.1 | 1.2 | 3.3 |
| 122.2 | A | 0.0 | 0.2 | 0.0 | 0.0 | 0.6 | 0.1 |
| 123.2 | A | 0.1 | 0.1 | 4.8 | 2.7 | 2.1 | 0.7 |
| 123.8 | A | 0.6 | 1.3 | 2.0 | 2.5 | 2.8 | 1.0 |
| 124.5 | A | 1.7 | 1.6 | 0.6 | 0.0 | 0.0 | 0.0 |
| 125.3 | A | 4.6 | 8.8 | 3.1 | 0.6 | 1.4 | 0.0 |
| 126.2 | A | 2.4 | 0.0 | 1.3 | 0.1 | 0.4 | 0.0 |
| 128.0 | A | 0.4 | 2.3 | 4.2 | 1.0 | 0.3 | 0.6 |
| 128.7 | A | 0.1 | 0.8 | 4.9 | 0.6 | 0.0 | 1.6 |
| 129.2 | A | 0.1 | 4.6 | 2.7 | 0.0 | 0.3 | 0.0 |
| 130.0 | A | 0.7 | 0.8 | 2.6 | 0.1 | 0.0 | 1.4 |
| 131.3 | A | 0.9 | 0.8 | 1.2 | 0.1 | 0.1 | 0.5 |
| 132.0 | A | 0.8 | 1.7 | 0.1 | 0.4 | 0.2 | 0.0 |
| 133.0 | A | 0.0 | 2.9 | 1.0 | 0.7 | 0.1 | 0.2 |
| 133.8 | A | 2.8 | 0.2 | 0.3 | 0.0 | 0.2 | 0.1 |
| 135.0 | A | 1.9 | 3.1 | 0.0 | 0.5 | 0.8 | 0.5 |
| 137.0 | A | 1.9 | 0.6 | 0.4 | 0.5 | 0.1 | 1.4 |
| 138.2 | A | 0.4 | 1.7 | 0.7 | 0.9 | 0.1 | 0.5 |
| 139.4 | A | 22.4 | 9.7 | 22.5 | 2.2 | 8.8 | 0.3 |
| 140.9 | A | 3.1 | 0.7 | 1.1 | 0.1 | 0.0 | 0.0 |
| 142.5 | A | 0.1 | 0.9 | 1.0 | 0.1 | 1.1 | 0.3 |
| 144.5 | A | 0.2 | 0.0 | 0.1 | 0.0 | 0.6 | 0.6 |
| 145.2 | A | 11.6 | 5.3 | 3.9 | 0.5 | 2.2 | 2.3 |
| 145.7 | A | 9.3 | 15.2 | 14.0 | 2.3 | 5.9 | 5.8 |
| 147.6 | A | 7.0 | 6.8 | 6.6 | 0.2 | 5.0 | 2.5 |
| 150.0 | A | 13.6 | 9.3 | 5.6 | 2.4 | 2.2 | 3.5 |
| 150.6 | A | 0.6 | 1.5 | 1.1 | 0.4 | 0.0 | 0.0 |
| 154.0 | A | 0.0 | 0.8 | 0.0 | 0.0 | 0.9 | 0.2 |
| 155.2 | A | 0.6 | 0.8 | 0.2 | 0.0 | 0.6 | 0.2 |
| 156.8 | A | 2.9 | 0.5 | 0.1 | 0.1 | 0.5 | 0.4 |
| 159.1 | A | 0.3 | 0.2 | 0.1 | 0.1 | 0.0 | 0.1 |
| 159.8 | A | 14.0 | 10.5 | 5.1 | 0.4 | 0.0 | 0.4 |
| 163.0 | A | 1.8 | 0.4 | 1.0 | 0.3 | 0.6 | 0.0 |
| 167.8 | A | 2.4 | 1.0 | 0.7 | 0.1 | 0.3 | 0.0 |
| 169.7 | A | 0.9 | 1.8 | 0.5 | 0.7 | 0.3 | 0.1 |
| 177.6 | A | 0.8 | 0.3 | 0.2 | 0.4 | 0.4 | 0.0 |
| 186.6 | A | 0.6 | 0.0 | 1.7 | 0.0 | 0.1 | 0.4 |
| 234.6 | A | 2.5 | 3.7 | 8.8 | 0.1 | 1.4 | 0.9 |
| 235.7 | A | 0.3 | 0.2 | 2.2 | 0.1 | 0.2 | 0.4 |
| 244.7 | A | 0.9 | 1.7 | 0.0 | 0.0 | 0.0 | 0.1 |
| 258.3 | A | 14.0 | 25.0 | 24.0 | 0.0 | 1.3 | 0.1 |
| 262.3 | A | 5.4 | 9.6 | 7.9 | 0.0 | 0.3 | 0.0 |
| 345.3 | A | 0.0 | 7.5 | 1.6 | 0.2 | 1.2 | 0.5 |
| 349.1 | A | 0.1 | 3.5 | 1.3 | 0.3 | 0.8 | 0.5 |
| 433.4 | A | 0.8 | 0.0 | 0.1 | 0.3 | 0.2 | 0.4 |
| 441.3 | A | 0.0 | 0.0 | 0.0 | 0.0 | 0.0 | 0.0 |
| 443.3 | A | 1.4 | 0.0 | 2.7 | 0.2 | 0.2 | 0.2 |
| 447.5 | A | 0.0 | 0.0 | 0.0 | 0.0 | 0.0 | 0.0 |
| 518.4 | A | 3.3 | 0.0 | 1.4 | 0.5 | 1.5 | 0.7 |
| 521.5 | A | 0.2 | 0.0 | 0.3 | 0.0 | 0.2 | 0.1 |

The polar modes' values are for transverse waves, and a geometry that makes a longitudinal or an oblique wave would shift them.

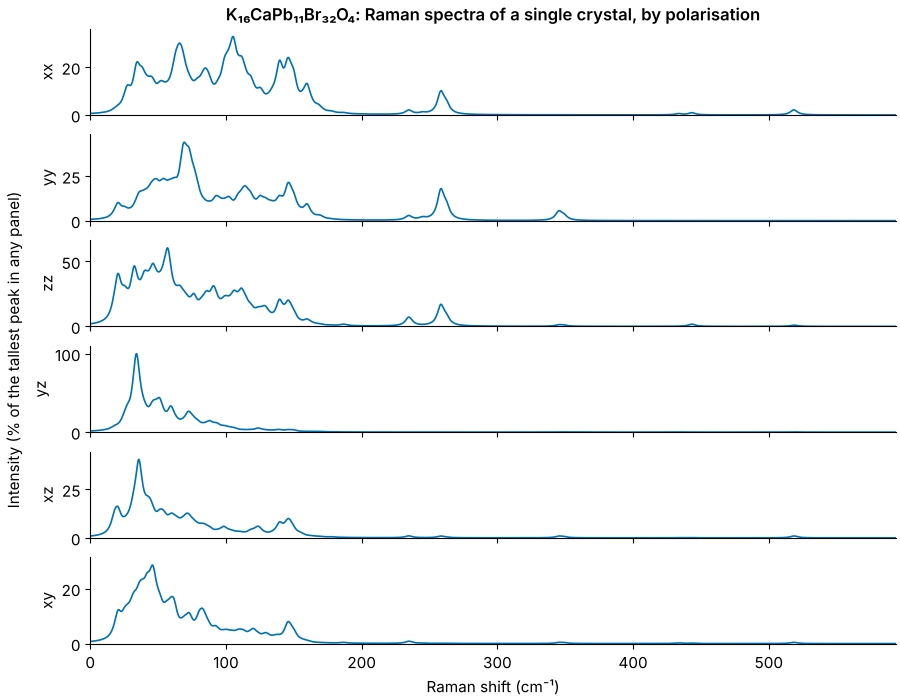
The Raman spectra of a single crystal of ordering F1-40 (P1) at 532 nm and 300 K, with resonance left out. Each panel's two letters are the Cartesian axes along which the incoming and the scattered light are polarised, and each has its own scale. Lines are drawn 6 cm⁻¹ wide.
